# The vibrations of SrVPo3

The nominal charges in SrVPo3 are Sr +2, V +4 and Po -2. These are the harmonic vibrations of its low states, in the open learned potential PET-MAD (pet-mad-s v1.6.0), an open potential that learned r²SCAN.

## S1, at 0.0 meV/atom

Harmonic phonons, in a supercell of 40 atoms: the mean frequency is 3.14 THz and the highest 8.11 THz.
At Γ, in THz: 0.00 0.00 0.00 0.20 0.36 0.90 0.92 1.03 1.07 1.09 1.15 1.21 1.47 1.51 1.63 1.66 1.68 1.76 2.01 2.01 2.03 2.10 2.13 2.18 2.22 2.23 2.25 2.59 2.63 2.65 2.69 2.73 2.77 2.78 2.80 2.82 2.85 2.90 3.09 3.13 3.17 3.32 3.47 3.48 3.80 3.84 3.86 3.94 5.49 5.61 5.70 5.72 5.83 6.62 6.68 7.18 7.45 7.50 7.87 8.11
This small supercell only interpolates most wave vectors, so imaginary modes in it are weak evidence of instability. They came out at q = (0, 0.5, 0), 0.46i THz; q = (0, 0.5, 0.5), 0.46i THz; q = (0, 0.333, -0.333), 0.44i THz; q = (0, 0.333, 0), 0.44i THz.
The zero-point energy is 19.5 meV/atom. The vibrational free energy is -67.6 meV/atom at 300 K and -461.5 at 900 K, with entropies of 5.70 and 8.96 k per atom.

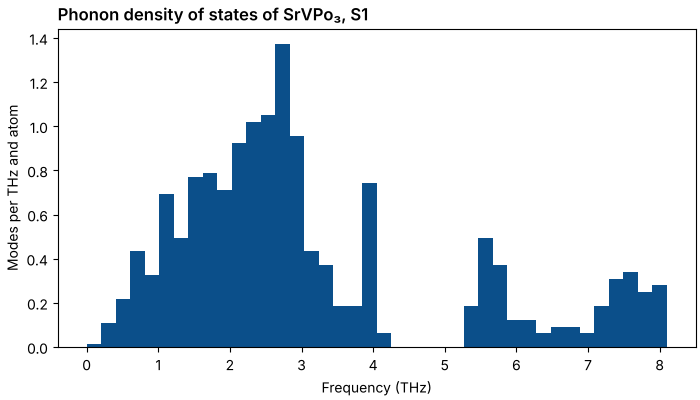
The harmonic phonon density of states of S1, from a supercell of 40 atoms in the learned potential. The mean frequency is 3.14 THz and the highest 8.10 THz.
